# The statistical mechanics of Mn2Si3S9O

The nominal charges in Mn2Si3S9O are Mn +4, Si +4, S -2 and O -2. This works out the orderings within each of its polymorphs, which polymorph is lowest at each temperature, and whether it would split into other compounds. These energies come from a learned interatomic potential, not from DFT, and are for static structures at zero pressure. Heights are in meV per atom above the lowest state that the search found. A structure is given by its space group, its conventional cell in Å and degrees, and one atom of each site, with its Wyckoff position and fractional coordinates. Wave vectors and meshes refer to the primitive cell that was calculated, which isn't always the one printed. An atom's neighbours are those within 1.2 times the distance of its nearest, with each distance scaled by the two atoms' covalent radii, and any within the sum of those radii.

## Exchanges

The energy in eV to exchange two atoms and relax, from the cheapest to the dearest exchange tried:
In S1, in a cell of 30 atoms: O with S, 0.99 to 3.62; Si with Mn, 1.49 to 2.94.
In S2, in a cell of 60 atoms: O with S, 0.07 to 3.74; Si with Mn, 1.65 to 3.06.
In S5, in a cell of 60 atoms: O with S, 0.42 to 3.56; Si with Mn, 1.65 to 3.60.
In S7, in a cell of 60 atoms: O with S, 0.41 to 3.82; Si with Mn, 1.35 to 4.84.

## Framework F1

Framework F1 was taken from state S2. In its cell of 60 atoms, O and S share sites, which gives 91390 arrangements. With the shared sites taken as alike it has space group P1, and 1 symmetry operations map the cell on itself. 1563 distinct ones were relaxed. A lattice cluster expansion proposed most of them, by importance sampling, but every energy is the potential's own. In 755 the atoms left the framework as they relaxed.

At 300 K, kT = 0.02585 eV. For F1, the 10 largest terms g exp(−ΔE/kT), with ΔE in eV for the cell of 60 atoms above its lowest ordering, and g the number of arrangements that an ordering stands for:
1 × exp(−0.0000/0.02585) = 1
1 × exp(−0.3620/0.02585) = 8.279e-07
1 × exp(−0.3631/0.02585) = 7.959e-07
1 × exp(−0.3631/0.02585) = 7.941e-07
1 × exp(−0.4033/0.02585) = 1.681e-07
1 × exp(−0.4040/0.02585) = 1.635e-07
1 × exp(−0.4043/0.02585) = 1.612e-07
1 × exp(−0.4121/0.02585) = 1.195e-07
1 × exp(−0.4302/0.02585) = 5.929e-08
1 × exp(−0.4384/0.02585) = 4.314e-08
The other 1553 orderings add 1.57e-07.
Z = 1, so F = −kT ln Z = 0.0000 eV for the cell, or 0.00 meV/atom. The mean ΔE is 0.0000 eV, so S = ln Z + ⟨ΔE⟩/kT = 0.000 + 0.000 = 0.000 k for the cell, against ln 91390 = 11.423 k for a random arrangement.

At 900 K, kT = 0.07756 eV. For F1, the 10 largest terms g exp(−ΔE/kT), with ΔE in eV for the cell of 60 atoms above its lowest ordering, and g the number of arrangements that an ordering stands for:
1 × exp(−0.0000/0.07756) = 1
1 × exp(−0.3620/0.07756) = 0.00939
1 × exp(−0.3631/0.07756) = 0.009267
1 × exp(−0.3631/0.07756) = 0.00926
1 × exp(−0.4033/0.07756) = 0.005519
1 × exp(−0.4040/0.07756) = 0.005468
1 × exp(−0.4043/0.07756) = 0.005442
1 × exp(−0.4121/0.07756) = 0.004926
1 × exp(−0.4302/0.07756) = 0.003899
1 × exp(−0.4384/0.07756) = 0.003507
The other 1553 orderings add 0.03007.
Z = 1.087, so F = −kT ln Z = -0.0065 eV for the cell, or -0.11 meV/atom. The mean ΔE is 0.0348 eV, so S = ln Z + ⟨ΔE⟩/kT = 0.083 + 0.449 = 0.532 k for the cell, against ln 91390 = 11.423 k for a random arrangement.

For F1 against temperature: the mean energy and the free energy of the arrangements (meV/atom above the lowest state, without vibrations), their entropy and heat capacity (k per atom), the lowest ordering's share, and the Warren–Cowley parameters of nearest shared sites (O-S), which are negative where unlike neighbours are commoner than by chance. Where the atoms' sizes differ much, that shell can miss the longer bonds, and since the parameters are normalised by the overall composition they can then pass their usual bounds. An ordering's symmetry copies count as arrangements here. A random arrangement's entropy is 0.190 k per atom.
100 K: E 0.0, F 0.0, S 0.000, C 0.000, lowest 100%, α 1.00
200 K: E 0.0, F 0.0, S 0.000, C 0.000, lowest 100%, α 1.00
300 K: E 0.0, F 0.0, S 0.000, C 0.000, lowest 100%, α 1.00
450 K: E 0.0, F 0.0, S 0.000, C 0.001, lowest 100%, α 1.00
600 K: E +0.1, F 0.0, S 0.001, C 0.006, lowest 99%, α 1.00
750 K: E +0.2, F 0.0, S 0.004, C 0.020, lowest 97%, α 1.00; 1.5% has left the framework
900 K: E +0.6, F -0.1, S 0.009, C 0.041, lowest 92%, α 1.00; 4.2% has left the framework
1050 K: E +1.3, F -0.3, S 0.017, C 0.062, lowest 84%, α 1.00; 8.8% has left the framework
1200 K: E +2.2, F -0.5, S 0.026, C 0.077, lowest 73%, α 1.00; 15% has left the framework
1500 K: E +4.3, F -1.4, S 0.044, C 0.081, lowest 51%, α 1.00; 27% has left the framework; 1.8% rests on samples worth 10 independent ones
1800 K: E +6.3, F -2.8, S 0.058, C 0.070, lowest 34%, α 1.00; 37% has left the framework; 3.7% rests on samples worth 14 independent ones

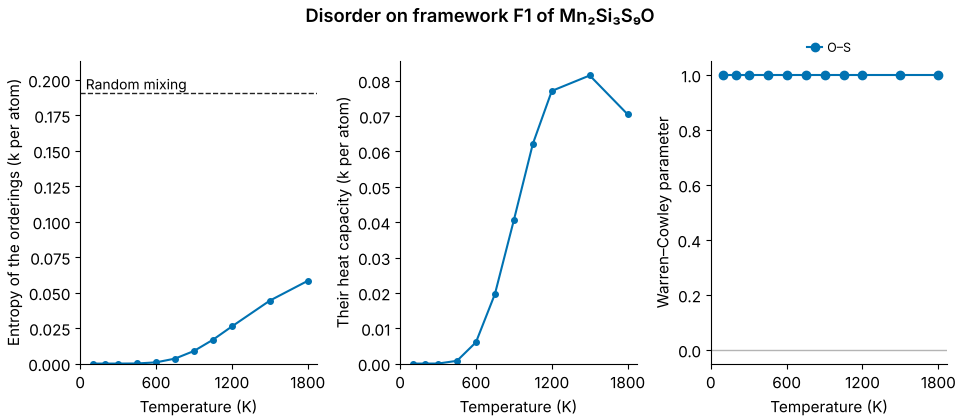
The orderings of framework F1 in equilibrium, without vibrations. Their entropy is 0.000 k per atom at 300 K and 0.009 at 900 K, against 0.190 for random mixing. A negative Warren–Cowley parameter means that unlike neighbours are commoner than by chance; up to 37% of the weight is on orderings that left the framework.

The lowest ordering of F1:
P1; a 9.576, b 11.783, c 12.737, α 74.7, β 84.7, γ 81.9
Mn 0.294 0.880 0.337
Mn 0.344 0.846 0.084
Mn 0.543 0.629 0.837
Mn 0.593 0.595 0.584
Mn 0.795 0.380 0.338
Mn 0.844 0.347 0.085
Mn 0.043 0.129 0.838
Mn 0.094 0.095 0.585
Si 0.380 0.102 0.133
Si 0.987 0.777 0.253
Si 0.532 0.542 0.097
Si 0.628 0.851 0.633
Si 0.236 0.526 0.753
Si 0.781 0.291 0.597
Si 0.878 0.603 0.132
Si 0.488 0.276 0.253
Si 0.032 0.042 0.097
Si 0.127 0.351 0.634
Si 0.737 0.025 0.753
Si 0.281 0.791 0.596
S 0.660 0.911 0.458
S 0.884 0.953 0.214
S 0.384 0.698 0.488
S 0.663 0.597 0.200
S 0.925 0.704 0.421
S 0.708 0.241 0.252
S 0.486 0.932 0.194
S 0.668 0.438 0.494
S 0.710 0.753 0.413
S 0.909 0.663 0.958
S 0.132 0.702 0.712
S 0.634 0.448 0.989
S 0.911 0.345 0.701
S 0.175 0.456 0.923
S 0.957 0.990 0.752
S 0.735 0.681 0.693
S 0.921 0.190 0.995
S 0.960 0.504 0.913
S 0.160 0.411 0.459
S 0.384 0.452 0.213
S 0.885 0.198 0.488
S 0.164 0.096 0.201
S 0.426 0.205 0.422
S 0.207 0.741 0.252
S 0.986 0.434 0.193
S 0.168 0.939 0.494
S 0.211 0.253 0.414
S 0.410 0.162 0.959
S 0.632 0.201 0.712
S 0.134 0.948 0.989
S 0.412 0.845 0.700
S 0.675 0.954 0.922
S 0.456 0.490 0.752
S 0.235 0.182 0.695
S 0.419 0.689 0.994
S 0.460 0.004 0.913
O 0.429 0.205 0.177
O 0.678 0.953 0.678
O 0.927 0.707 0.176
O 0.176 0.454 0.679
Mn has 5 S at 2.41–2.88 Å; Si has 4 S/O at 1.61–2.18 Å; S–S contacts of 2.07 Å.
Volume 22.83 Å³/atom. Energy 0.0 meV/atom.

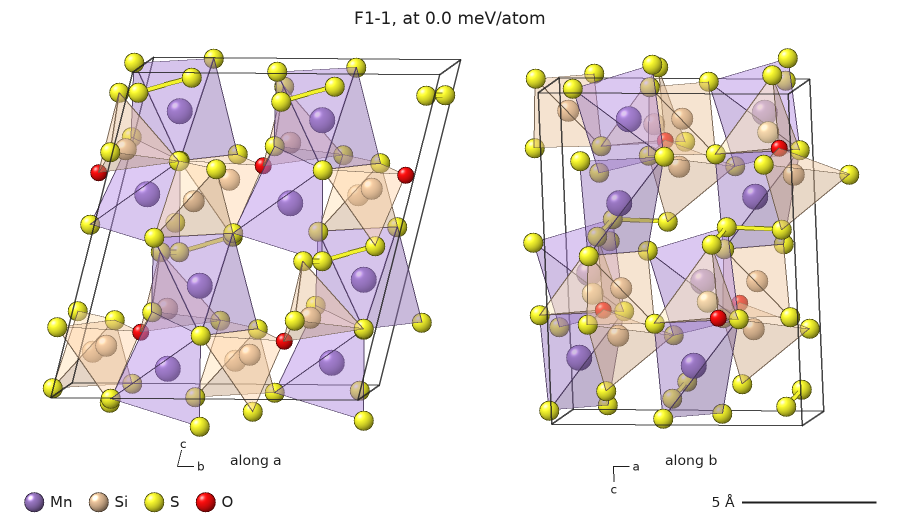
F1-1, at 0.0 meV/atom, seen along a (left) and along b (right), with its conventional cell outlined. Polyhedra are drawn round Mn and Si.

The special quasirandom structure of F1, relaxed:
P1; a 10.001, b 11.861, c 12.487, α 71.9, β 80.7, γ 80.4
Mn 0.251 0.838 0.345
Mn 0.344 0.801 0.075
Mn 0.505 0.640 0.849
Mn 0.565 0.577 0.610
Mn 0.786 0.406 0.354
Mn 0.846 0.354 0.095
Mn 0.031 0.110 0.864
Mn 0.101 0.096 0.590
Si 0.388 0.085 0.117
Si 0.993 0.770 0.259
Si 0.532 0.544 0.090
Si 0.627 0.846 0.616
Si 0.201 0.546 0.774
Si 0.810 0.285 0.612
Si 0.848 0.625 0.119
Si 0.512 0.272 0.261
Si 0.066 0.055 0.118
Si 0.084 0.358 0.629
Si 0.769 0.036 0.745
Si 0.289 0.800 0.605
S 0.637 0.887 0.434
S 0.993 0.943 0.283
S 0.372 0.686 0.507
S 0.640 0.601 0.198
S 0.546 0.163 0.150
S 0.896 0.668 0.420
S 0.719 0.260 0.280
S 0.437 0.900 0.189
S 0.653 0.411 0.536
S 0.689 0.722 0.407
S 0.881 0.664 0.937
S 0.145 0.732 0.747
S 0.649 0.455 0.981
S 0.713 0.003 0.600
S 0.973 0.976 0.769
S 0.711 0.672 0.697
S 0.911 0.172 0.029
S 0.946 0.500 0.910
S 0.167 0.408 0.453
S 0.388 0.439 0.205
S 0.912 0.214 0.485
S 0.188 0.161 0.167
S 0.872 0.797 0.128
S 0.427 0.198 0.433
S 0.195 0.688 0.255
S 0.969 0.469 0.195
S 0.204 0.952 0.489
S 0.222 0.248 0.414
S 0.418 0.143 0.933
S 0.155 0.955 0.008
S 0.420 0.851 0.703
S 0.095 0.528 0.647
S 0.672 0.939 0.904
S 0.408 0.486 0.792
S 0.200 0.200 0.710
S 0.467 0.988 0.888
O 0.920 0.341 0.659
O 0.115 0.485 0.900
O 0.743 0.182 0.719
O 0.450 0.665 0.012
Mn has 4 or 5 S/O at 2.07–2.94 Å; Si has 4 S/O at 1.63–2.19 Å; S–O contacts of 1.65 Å; S–S contacts of 2.04–2.07 Å.
Volume 22.97 Å³/atom. Energy +71.2 meV/atom.

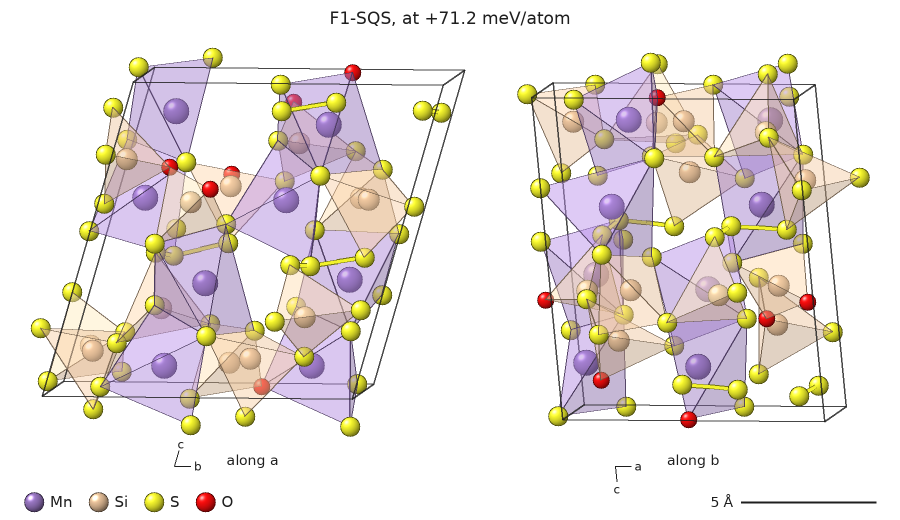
F1-SQS, at +71.2 meV/atom, seen along a (left) and along b (right), with its conventional cell outlined. Polyhedra are drawn round Mn and Si.

## Framework F2

Framework F2 was taken from state S5. In its cell of 60 atoms, O and S share sites, which gives 91390 arrangements. With the shared sites taken as alike it has space group P1, and 2 symmetry operations map the cell on itself. 632 distinct ones were relaxed. A lattice cluster expansion proposed most of them, by importance sampling, but every energy is the potential's own. In 213 the atoms left the framework as they relaxed.

At 300 K, kT = 0.02585 eV. For F2, the 10 largest terms g exp(−ΔE/kT), with ΔE in eV for the cell of 60 atoms above its lowest ordering, and g the number of arrangements that an ordering stands for:
1 × exp(−0.0000/0.02585) = 1
2 × exp(−0.3698/0.02585) = 1.225e-06
2 × exp(−0.3871/0.02585) = 6.291e-07
2 × exp(−0.4183/0.02585) = 1.882e-07
2 × exp(−0.4521/0.02585) = 5.083e-08
2 × exp(−0.4743/0.02585) = 2.153e-08
2 × exp(−0.5714/0.02585) = 5.038e-10
2 × exp(−0.6699/0.02585) = 1.115e-11
2 × exp(−0.6758/0.02585) = 8.88e-12
4.146 × exp(−0.7558/0.02585) = 8.345e-13
The other 622 orderings add 1.728e-12.
Z = 1, so F = −kT ln Z = 0.0000 eV for the cell, or 0.00 meV/atom. The mean ΔE is 0.0000 eV, so S = ln Z + ⟨ΔE⟩/kT = 0.000 + 0.000 = 0.000 k for the cell, against ln 91390 = 11.423 k for a random arrangement.

At 900 K, kT = 0.07756 eV. For F2, the 10 largest terms g exp(−ΔE/kT), with ΔE in eV for the cell of 60 atoms above its lowest ordering, and g the number of arrangements that an ordering stands for:
1 × exp(−0.0000/0.07756) = 1
2 × exp(−0.3698/0.07756) = 0.01698
2 × exp(−0.3871/0.07756) = 0.0136
2 × exp(−0.4183/0.07756) = 0.009097
2 × exp(−0.4521/0.07756) = 0.00588
2 × exp(−0.4743/0.07756) = 0.004416
2 × exp(−0.5714/0.07756) = 0.001263
2 × exp(−0.6699/0.07756) = 0.0003546
2 × exp(−0.6758/0.07756) = 0.0003287
4.146 × exp(−0.7558/0.07756) = 0.000243
The other 622 orderings add 0.0008314.
Z = 1.053, so F = −kT ln Z = -0.0040 eV for the cell, or -0.07 meV/atom. The mean ΔE is 0.0210 eV, so S = ln Z + ⟨ΔE⟩/kT = 0.052 + 0.271 = 0.323 k for the cell, against ln 91390 = 11.423 k for a random arrangement.

For F2 against temperature: the mean energy and the free energy of the arrangements (meV/atom above the lowest state, without vibrations), their entropy and heat capacity (k per atom), the lowest ordering's share, and the Warren–Cowley parameters of nearest shared sites (O-S), which are negative where unlike neighbours are commoner than by chance. Where the atoms' sizes differ much, that shell can miss the longer bonds, and since the parameters are normalised by the overall composition they can then pass their usual bounds. An ordering's symmetry copies count as arrangements here. A random arrangement's entropy is 0.190 k per atom.
100 K: E +7.5, F +7.5, S 0.000, C 0.000, lowest 100%, α 1.00
200 K: E +7.5, F +7.5, S 0.000, C 0.000, lowest 100%, α 1.00
300 K: E +7.5, F +7.5, S 0.000, C 0.000, lowest 100%, α 1.00
450 K: E +7.5, F +7.5, S 0.000, C 0.001, lowest 100%, α 1.00
600 K: E +7.5, F +7.5, S 0.001, C 0.004, lowest 100%, α 1.00
750 K: E +7.6, F +7.5, S 0.002, C 0.012, lowest 98%, α 1.00
900 K: E +7.8, F +7.4, S 0.005, C 0.024, lowest 95%, α 1.00
1050 K: E +8.2, F +7.3, S 0.010, C 0.038, lowest 90%, α 1.00
1200 K: E +8.8, F +7.1, S 0.016, C 0.051, lowest 82%, α 1.00
1500 K: E +10.4, F +6.6, S 0.029, C 0.068, lowest 65%, α 1.00; 1.7% rests on samples worth 4 independent ones
1800 K: E +12.2, F +5.6, S 0.043, C 0.076, lowest 49%, α 1.00; 4.4% rests on samples worth 6 independent ones

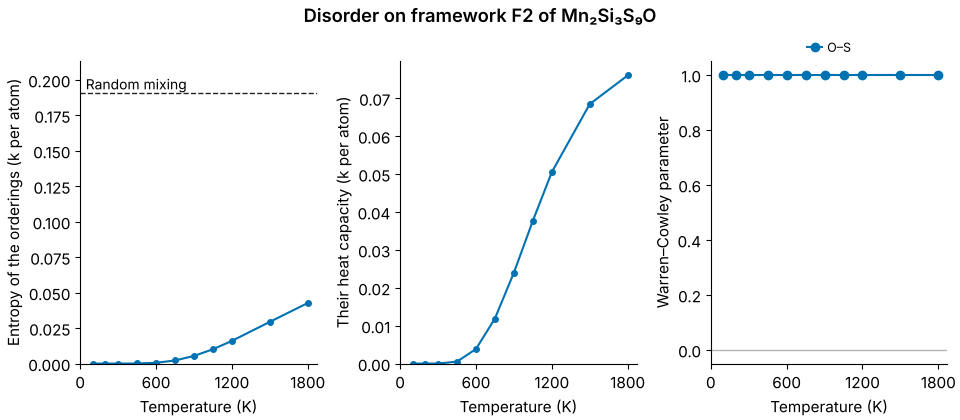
The orderings of framework F2 in equilibrium, without vibrations. Their entropy is 0.000 k per atom at 300 K and 0.005 at 900 K, against 0.190 for random mixing. A negative Warren–Cowley parameter means that unlike neighbours are commoner than by chance.

The lowest ordering of F2:
P1; a 6.983, b 9.321, c 11.237, α 77.7, β 87.8, γ 71.7
Mn 0.817 0.232 0.920
Mn 0.907 0.482 0.681
Mn 0.291 0.746 0.431
Mn 0.406 0.991 0.182
Si 0.503 0.585 0.880
Si 0.331 0.601 0.149
Si 0.436 0.425 0.634
Si 0.023 0.114 0.361
Si 0.834 0.124 0.614
Si 0.945 0.926 0.132
S 0.953 0.322 0.222
S 0.010 0.686 0.135
S 0.139 0.033 0.032
S 0.413 0.403 0.831
S 0.399 0.369 0.256
S 0.485 0.703 0.243
S 0.820 0.511 0.891
S 0.664 0.043 0.041
S 0.231 0.300 0.145
S 0.375 0.810 0.771
S 0.517 0.187 0.625
S 0.615 0.557 0.549
S 0.919 0.930 0.325
S 0.080 0.815 0.816
S 0.996 0.197 0.728
S 0.332 0.011 0.402
S 0.157 0.536 0.540
S 0.930 0.872 0.650
O 0.417 0.588 0.015
O 0.889 0.172 0.472
Mn has 4 or 5 S at 2.39–2.87 Å; Si has 4 S/O at 1.61–2.19 Å; S–S contacts of 2.05–2.09 Å.
Volume 22.60 Å³/atom. Energy +7.5 meV/atom.

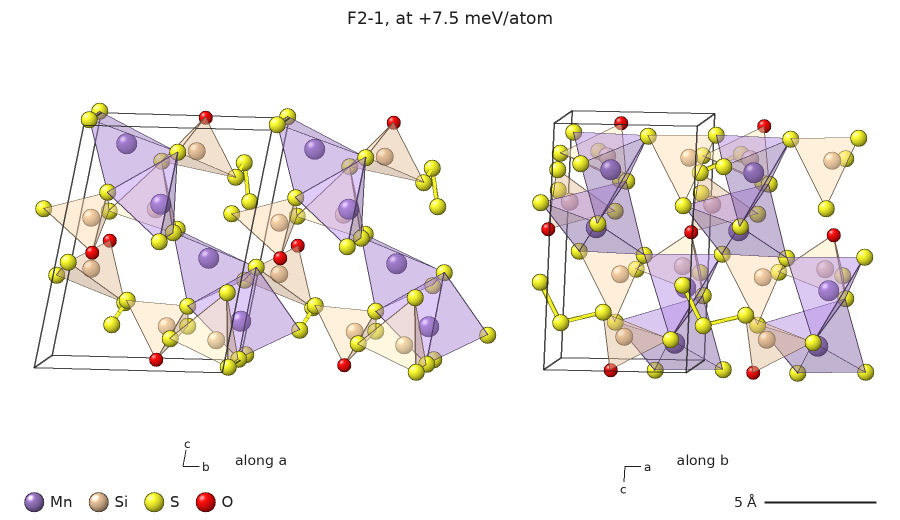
F2-1, at +7.5 meV/atom, seen along a (left) and along b (right), with its conventional cell outlined. Polyhedra are drawn round Mn and Si.

The special quasirandom structure of F2, relaxed:
P1; a 9.950, b 12.704, c 12.879, α 61.8, β 74.7, γ 71.4
Mn 0.820 0.934 0.007
Mn 0.883 0.673 0.972
Mn 0.568 0.419 0.283
Mn 0.624 0.186 0.224
Mn 0.326 0.916 0.528
Mn 0.401 0.677 0.486
Mn 0.060 0.439 0.765
Mn 0.151 0.187 0.724
Si 0.533 0.869 0.002
Si 0.768 0.157 0.447
Si 0.686 0.647 0.252
Si 0.804 0.356 0.737
Si 0.032 0.632 0.220
Si 0.940 0.145 0.000
Si 0.039 0.846 0.524
Si 0.260 0.183 0.946
Si 0.200 0.633 0.767
Si 0.289 0.346 0.262
Si 0.534 0.650 0.698
Si 0.447 0.124 0.514
S 0.233 0.193 0.264
S 0.606 0.121 0.597
S 0.028 0.045 0.899
S 0.593 0.845 0.163
S 0.889 0.999 0.418
S 0.899 0.245 0.475
S 0.722 0.871 0.880
S 0.294 0.036 0.646
S 0.910 0.131 0.654
S 0.412 0.742 0.037
S 0.839 0.653 0.337
S 0.753 0.547 0.149
S 0.835 0.339 0.905
S 0.079 0.450 0.234
S 0.246 0.811 0.144
S 0.023 0.751 0.040
S 0.991 0.391 0.619
S 0.536 0.554 0.383
S 0.735 0.206 0.746
S 0.094 0.138 0.092
S 0.524 0.030 0.406
S 0.092 0.830 0.684
S 0.418 0.048 0.898
S 0.375 0.278 0.982
S 0.225 0.867 0.398
S 0.782 0.057 0.125
S 0.404 0.143 0.152
S 0.942 0.699 0.564
S 0.366 0.633 0.844
S 0.264 0.545 0.653
S 0.343 0.319 0.427
S 0.611 0.482 0.679
S 0.737 0.798 0.604
S 0.466 0.399 0.137
S 0.054 0.534 0.899
S 0.197 0.654 0.285
O 0.701 0.244 0.324
O 0.661 0.691 0.722
O 0.196 0.265 0.822
O 0.465 0.744 0.578
Mn has 4 or 5 S/O at 2.06–2.88 Å; Si has 4 S/O at 1.61–2.22 Å; S–O contacts of 1.68 Å; S–S contacts of 2.05–2.11 Å.
Volume 22.45 Å³/atom. Energy +93.3 meV/atom.

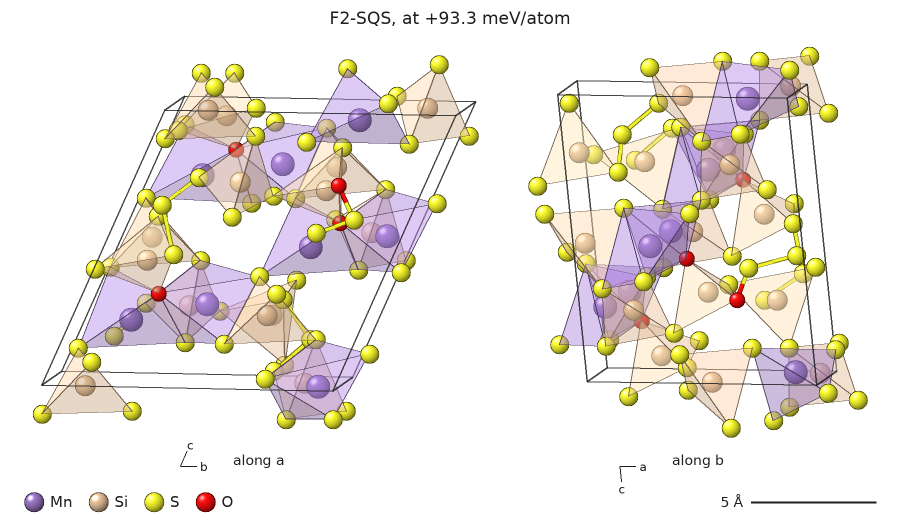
F2-SQS, at +93.3 meV/atom, seen along a (left) and along b (right), with its conventional cell outlined. Polyhedra are drawn round Mn and Si.

## Framework F3

Framework F3 was taken from state S7. In its cell of 60 atoms, O and S share sites, which gives 91390 arrangements. With the shared sites taken as alike it has space group P1, and 1 symmetry operations map the cell on itself. 735 distinct ones were relaxed. A lattice cluster expansion proposed most of them, by importance sampling, but every energy is the potential's own. In 237 the atoms left the framework as they relaxed.

At 300 K, kT = 0.02585 eV. For F3, the 10 largest terms g exp(−ΔE/kT), with ΔE in eV for the cell of 60 atoms above its lowest ordering, and g the number of arrangements that an ordering stands for:
1 × exp(−0.0000/0.02585) = 1
1 × exp(−0.2831/0.02585) = 1.756e-05
1 × exp(−0.3117/0.02585) = 5.803e-06
1 × exp(−0.4143/0.02585) = 1.097e-07
1 × exp(−0.4236/0.02585) = 7.653e-08
1 × exp(−0.4417/0.02585) = 3.806e-08
1 × exp(−0.4462/0.02585) = 3.198e-08
1 × exp(−0.4513/0.02585) = 2.619e-08
1 × exp(−0.4730/0.02585) = 1.133e-08
1 × exp(−0.4742/0.02585) = 1.082e-08
The other 725 orderings add 1.334e-09.
Z = 1, so F = −kT ln Z = 0.0000 eV for the cell, or 0.00 meV/atom. The mean ΔE is 0.0000 eV, so S = ln Z + ⟨ΔE⟩/kT = 0.000 + 0.000 = 0.000 k for the cell, against ln 91390 = 11.423 k for a random arrangement.

At 900 K, kT = 0.07756 eV. For F3, the 10 largest terms g exp(−ΔE/kT), with ΔE in eV for the cell of 60 atoms above its lowest ordering, and g the number of arrangements that an ordering stands for:
1 × exp(−0.0000/0.07756) = 1
1 × exp(−0.2831/0.07756) = 0.02599
1 × exp(−0.3117/0.07756) = 0.01797
1 × exp(−0.4143/0.07756) = 0.004787
1 × exp(−0.4236/0.07756) = 0.004246
1 × exp(−0.4417/0.07756) = 0.003364
1 × exp(−0.4462/0.07756) = 0.003174
1 × exp(−0.4513/0.07756) = 0.00297
1 × exp(−0.4730/0.07756) = 0.002246
1 × exp(−0.4742/0.07756) = 0.002212
The other 725 orderings add 0.005706.
Z = 1.073, so F = −kT ln Z = -0.0054 eV for the cell, or -0.09 meV/atom. The mean ΔE is 0.0249 eV, so S = ln Z + ⟨ΔE⟩/kT = 0.070 + 0.321 = 0.391 k for the cell, against ln 91390 = 11.423 k for a random arrangement.

For F3 against temperature: the mean energy and the free energy of the arrangements (meV/atom above the lowest state, without vibrations), their entropy and heat capacity (k per atom), the lowest ordering's share, and the Warren–Cowley parameters of nearest shared sites (O-S), which are negative where unlike neighbours are commoner than by chance. Where the atoms' sizes differ much, that shell can miss the longer bonds, and since the parameters are normalised by the overall composition they can then pass their usual bounds. An ordering's symmetry copies count as arrangements here. A random arrangement's entropy is 0.190 k per atom.
100 K: E +8.5, F +8.5, S 0.000, C 0.000, lowest 100%, α 1.00
200 K: E +8.5, F +8.5, S 0.000, C 0.000, lowest 100%, α 1.00
300 K: E +8.5, F +8.5, S 0.000, C 0.000, lowest 100%, α 1.00
450 K: E +8.5, F +8.5, S 0.000, C 0.001, lowest 100%, α 1.00
600 K: E +8.6, F +8.5, S 0.001, C 0.005, lowest 99%, α 1.00
750 K: E +8.7, F +8.5, S 0.003, C 0.014, lowest 97%, α 1.00; 2.1% has left the framework
900 K: E +8.9, F +8.4, S 0.007, C 0.026, lowest 93%, α 1.00; 4.4% has left the framework
1050 K: E +9.3, F +8.3, S 0.012, C 0.039, lowest 87%, α 1.00; 7.3% has left the framework
1200 K: E +9.9, F +8.1, S 0.018, C 0.052, lowest 80%, α 1.00; 10% has left the framework
1500 K: E +11.6, F +7.5, S 0.032, C 0.072, lowest 62%, α 1.00; 16% has left the framework; 1.2% rests on samples worth 19 independent ones
1800 K: E +13.6, F +6.5, S 0.046, C 0.083, lowest 46%, α 1.00; 19% has left the framework; 4.0% rests on samples worth 25 independent ones

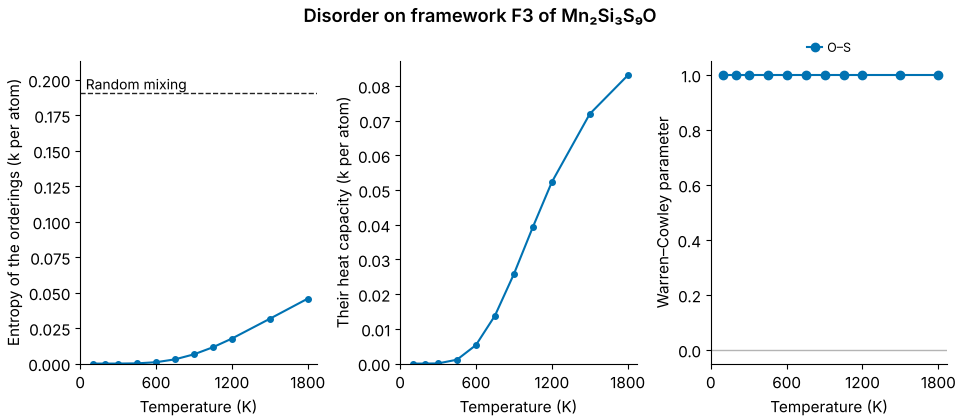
The orderings of framework F3 in equilibrium, without vibrations. Their entropy is 0.000 k per atom at 300 K and 0.007 at 900 K, against 0.190 for random mixing. A negative Warren–Cowley parameter means that unlike neighbours are commoner than by chance.

The lowest ordering of F3:
P1; a 9.623, b 11.698, c 13.275, α 76.2, β 72.1, γ 81.7
Mn 0.174 0.380 0.519
Mn 0.099 0.223 0.765
Mn 0.680 0.894 0.524
Mn 0.598 0.239 0.273
Mn 0.169 0.874 0.021
Mn 0.096 0.723 0.266
Mn 0.675 0.386 0.019
Mn 0.595 0.731 0.763
Si 0.292 0.926 0.763
Si 0.171 0.018 0.200
Si 0.327 0.753 0.587
Si 0.811 0.939 0.269
Si 0.638 0.028 0.719
Si 0.815 0.258 0.601
Si 0.288 0.423 0.261
Si 0.168 0.516 0.707
Si 0.334 0.251 0.084
Si 0.810 0.438 0.763
Si 0.642 0.524 0.212
Si 0.802 0.763 0.104
S 0.678 0.898 0.183
S 0.142 0.028 0.866
S 0.328 0.974 0.377
S 0.545 0.718 0.596
S 0.332 0.792 0.419
S 0.117 0.030 0.365
S 0.978 0.038 0.144
S 0.876 0.799 0.380
S 0.289 0.859 0.165
S 0.182 0.883 0.662
S 0.679 0.052 0.369
S 0.777 0.993 0.903
S 0.031 0.206 0.604
S 0.845 0.302 0.429
S 0.565 0.024 0.888
S 0.458 0.038 0.651
S 0.345 0.278 0.372
S 0.778 0.879 0.679
S 0.687 0.401 0.668
S 0.137 0.526 0.362
S 0.323 0.484 0.882
S 0.543 0.211 0.107
S 0.362 0.303 0.912
S 0.107 0.519 0.874
S 0.982 0.537 0.643
S 0.867 0.293 0.874
S 0.291 0.360 0.667
S 0.182 0.378 0.159
S 0.680 0.550 0.865
S 0.625 0.334 0.438
S 0.019 0.707 0.109
S 0.817 0.812 0.934
S 0.586 0.514 0.384
S 0.459 0.531 0.147
S 0.355 0.782 0.873
S 0.787 0.382 0.165
O 0.259 0.626 0.632
O 0.717 0.146 0.652
O 0.261 0.126 0.118
O 0.707 0.649 0.152
Mn has 4 or 5 S at 2.39–2.89 Å; Si has 4 S/O at 1.60–2.17 Å; S–S contacts of 2.06–2.08 Å.
Volume 22.94 Å³/atom. Energy +8.5 meV/atom.

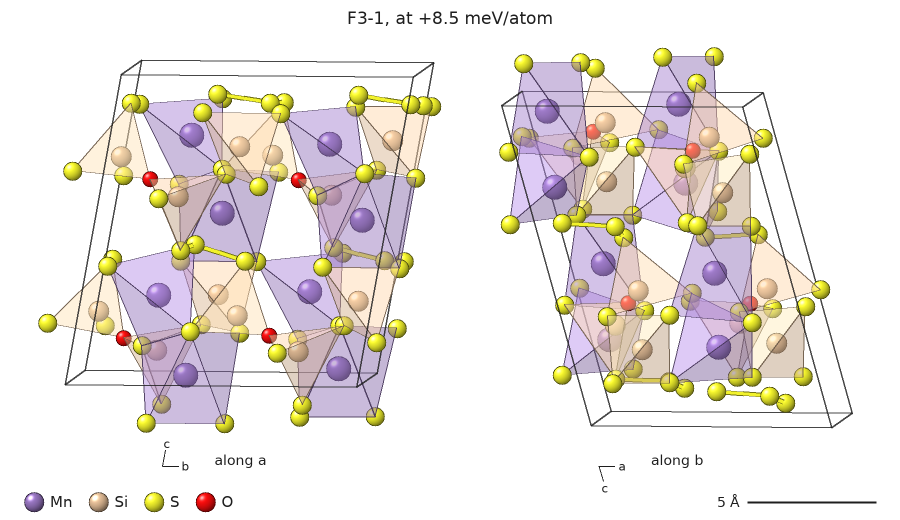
F3-1, at +8.5 meV/atom, seen along a (left) and along b (right), with its conventional cell outlined. Polyhedra are drawn round Mn and Si.

The special quasirandom structure of F3, relaxed:
P1; a 9.629, b 11.959, c 12.867, α 74.9, β 74.3, γ 78.2
Mn 0.218 0.378 0.539
Mn 0.086 0.216 0.773
Mn 0.639 0.918 0.515
Mn 0.634 0.210 0.279
Mn 0.146 0.836 0.010
Mn 0.086 0.722 0.290
Mn 0.638 0.359 0.019
Mn 0.567 0.710 0.731
Si 0.293 0.935 0.762
Si 0.128 0.022 0.187
Si 0.338 0.778 0.580
Si 0.778 0.940 0.281
Si 0.644 0.005 0.716
Si 0.853 0.271 0.575
Si 0.290 0.421 0.282
Si 0.173 0.501 0.734
Si 0.329 0.255 0.103
Si 0.822 0.438 0.769
Si 0.634 0.498 0.188
Si 0.816 0.758 0.102
S 0.661 0.864 0.200
S 0.151 0.028 0.875
S 0.350 0.591 0.633
S 0.321 0.977 0.359
S 0.317 0.798 0.416
S 0.109 0.047 0.349
S 0.915 0.050 0.152
S 0.869 0.812 0.398
S 0.247 0.859 0.163
S 0.173 0.892 0.663
S 0.788 0.105 0.586
S 0.796 0.021 0.904
S 0.069 0.219 0.588
S 0.589 0.031 0.881
S 0.447 0.050 0.651
S 0.399 0.291 0.390
S 0.751 0.843 0.685
S 0.709 0.386 0.670
S 0.137 0.520 0.387
S 0.220 0.151 0.051
S 0.294 0.528 0.931
S 0.534 0.173 0.130
S 0.408 0.361 0.940
S 0.096 0.527 0.898
S 0.992 0.537 0.656
S 0.886 0.303 0.895
S 0.286 0.333 0.719
S 0.167 0.349 0.207
S 0.665 0.547 0.857
S 0.712 0.640 0.061
S 0.683 0.339 0.423
S 0.017 0.674 0.136
S 0.889 0.847 0.930
S 0.642 0.513 0.349
S 0.419 0.537 0.154
S 0.379 0.792 0.870
O 0.498 0.794 0.587
O 0.663 0.027 0.353
O 0.851 0.329 0.442
O 0.695 0.369 0.164
Mn has 4 or 5 S/O at 2.08–2.89 Å (uncounted ones from 2.95); Si has 4 S/O at 1.61–2.19 Å; S–O contacts of 1.67 Å; S–S contacts of 2.06–2.08 Å.
Volume 22.72 Å³/atom. Energy +97.0 meV/atom.

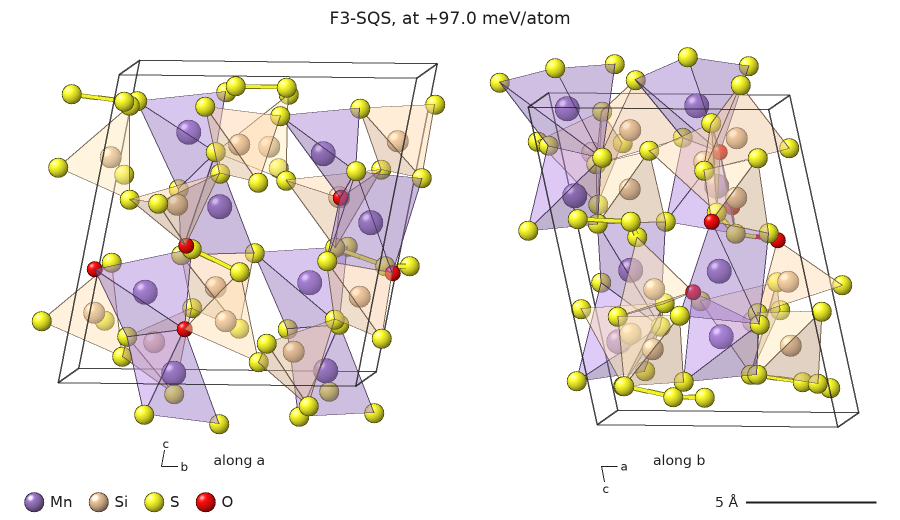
F3-SQS, at +97.0 meV/atom, seen along a (left) and along b (right), with its conventional cell outlined. Polyhedra are drawn round Mn and Si.

## Competing phases

131 phases of these elements were relaxed in the same potential. They are known or predicted structures, some with an element swapped. The lowest mixture of them with the composition Mn2Si3S9O, by shares of the atoms, with formation energies in eV per atom:
0.4667 of Mn2SiS4 (Pnma), -1.0262
0.1000 of SiO2 (P3221), -3.1488
0.3000 of SiS2 (P21/c), -0.7875
0.1333 of S (Fddd), 0.0000
The mixture's formation energy is -1.0300 and that of the lowest state of Mn2Si3S9O is -0.9522 eV per atom, so the crystal lies 77.8 meV/atom above the mixture at 0 K, without zero-point energy. At 0 K in this potential, Mn2Si3S9O is unstable against decomposition into Mn2SiS4, SiO2, SiS2 and S. A competing phase that the list lacks would raise that height.

Other phases, with the space group that each started in, its formation energy in eV per atom and its height in meV per atom above that mixture's plane:
SiS2 (P21/c) -0.786, +1
SiO2 (C2/c) -3.147, +2
S (P2/c) 0.002, +2
S (P21) 0.003, +3
SiS2 (Ibam) -0.784, +3
SiS2 (P21/c) -0.782, +5
S (P212121) 0.007, +7
SiO2 (I-42d) -3.139, +10
MnS (Fm-3m) -1.123, +82
MnS (P63mc) -1.106, +100
MnS (F-43m) -1.101, +105
Mn17S18 (R-3m) -1.037, +134
MnS2 (C2/m) -0.666, +137
Mn5S6 (P-31c) -0.952, +144
Mn3S4 (Fd-3m) -0.885, +148
Mn5S8 (C2/m) -0.768, +159
Mn5S8 (P-1) -0.764, +163
Mn2S3 (R-3) -0.800, +164
Mn2S3 (P-31c) -0.800, +164
Mn2S3 (R-3c) -0.782, +182
MnS2 (C2/m) -0.608, +195
MnS2 (P63/mmc) -0.608, +196
MnS2 (P-1) -0.608, +196
Mn3S4 (P63/m) -0.813, +220
MnSi2O5 (C2/c) -2.834, +272
S8O (Pca21) -0.120, +274
MnSiO3 (P-1) -2.756, +324
MnSiO3 (P-1) -2.754, +326
MnSiO3 (C2/c) -2.751, +329
MnSiO3 (C2/c) -2.749, +331
Mn2SiO4 (Pnma) -2.579, +472
Mn5Si3O12 (Ia-3d) -2.540, +542
Mn2SiO4 (Fd-3m) -2.503, +547
MnSi2O6 (C2/c) -2.588, +566
Si2SO7 (C2) -2.373, +578
Mn2Si2O7 (Cmcm) -2.532, +590
Mn5Si2O10 (P21/c) -2.441, +629
Mn4SiO7 (P63) -2.313, +754
Mn7SiO12 (I41/acd) -2.220, +868
MnSO4 (Cmcm) -1.859, +905
MnSO3 (R-3) -1.702, +906
MnSO4 (Pnma) -1.855, +908
MnSO3 (P21/c) -1.696, +912
MnO (Fm-3m) -2.009, +967
MnO (Pmmn) -2.009, +967
Mn3O4 (I41/amd) -2.063, +994
Mn3O4 (I41/a) -2.055, +1002
Mn17O18 (P-1) -1.986, +1007
Mn10O11 (P-1) -1.990, +1013
Mn9O10 (P-1) -1.992, +1014
MnO (P63mc) -1.961, +1015
Mn3O4 (C2/m) -2.041, +1016
MnO (I-4m2) -1.950, +1027
Mn10O11 (P-1) -1.972, +1032
Mn3O4 (Pbcm) -2.018, +1039
Mn2O3 (Pbca) -2.009, +1081
Mn2O3 (Ia-3) -2.004, +1085
Mn2O3 (C2/c) -1.968, +1122
Mn2S3O12 (P21/c) -1.638, +1146
Mn5O8 (C2/m) -1.956, +1151
Mn2S3O12 (R-3) -1.616, +1168
Mn2O3 (R-3c) -1.921, +1169
Mn3O5 (P-1) -1.897, +1221
Mn3O5 (C2/c) -1.896, +1221
SO2 (Aea2) -1.134, +1227
SO2 (P212121) -1.128, +1233
Mn5O8 (F-43m) -1.869, +1238
Mn5O8 (R-3m) -1.867, +1240
Mn4O7 (P-1) -1.874, +1257
Mn7O12 (Im-3) -1.865, +1261
Mn5O9 (P-1) -1.842, +1296
Mn6O11 (P-1) -1.835, +1308
Mn7O13 (P-1) -1.826, +1320
S4O9 (R-3) -1.109, +1343
Mn6O11 (P63/mmc) -1.785, +1358
MnO2 (Pnnm) -1.793, +1372
MnO2 (P42/mnm) -1.793, +1372
Mn15O28 (P-1) -1.775, +1373
MnO2 (C2/m) -1.786, +1379
MnO2 (Pnma) -1.781, +1384
MnSO5 (P-1) -1.468, +1406
S2O5 (P21) -1.123, +1408
S2O5 (P21/c) -1.122, +1408
MnSO5 (C2/c) -1.463, +1412
MnSO5 (Pnma) -1.454, +1421
SO3 (P21/c) -1.173, +1484
SO3 (P-421c) -1.170, +1487
SO3 (Pna21) -1.167, +1490
MnSi (P213) -0.365, +2021
Mn15Si26 (I-42d) -0.317, +2063
Mn11Si19 (P-4n2) -0.316, +2064
Mn4Si7 (P-4c2) -0.316, +2064
Mn4Si7 (Pcca) -0.316, +2064
Mn5Si3 (P63/mcm) -0.321, +2071
Mn6Si5 (Ibam) -0.313, +2076
Mn8O21 (P-1) -1.143, +2087
Mn3Si5 (P-4n2) -0.290, +2091
Mn5Si3 (I4/mcm) -0.294, +2098
Mn2Si (P-3m1) -0.263, +2131
Mn11Si5 (Pm-3m) -0.263, +2132
Mn3Si (Fm-3m) -0.263, +2135
Mn2Si (Pnma) -0.246, +2149
Mn5Si2 (P41212) -0.234, +2162
MnSi2 (I4/mmm) -0.204, +2174
Mn2Si (P63/mmc) -0.208, +2186
Mn31Si12 (P321) -0.203, +2194
Mn3Si (Pm-3n) -0.196, +2203
Mn3Si (Pm-3m) -0.190, +2208
MnSi2 (P6422) -0.167, +2212
MnSi2 (P6222) -0.167, +2212
SO5 (P21/c) -0.735, +2217
Mn5Si (Cmmm) -0.137, +2265
MnO3 (Imma) -0.939, +2320
Si (Fd-3m) 0.000, +2362
Si (P63/mmc) 0.014, +2376
Mn (I-43m) 0.000, +2410
Mn (P4132) 0.033, +2443
Mn2O7 (P21/c) -0.839, +2452
Mn (Fm-3m) 0.045, +2456
Si (P63/mmc) 0.103, +2466
O2 (C2/m) 0.000, +3542
O2 (P41212) 0.000, +3542

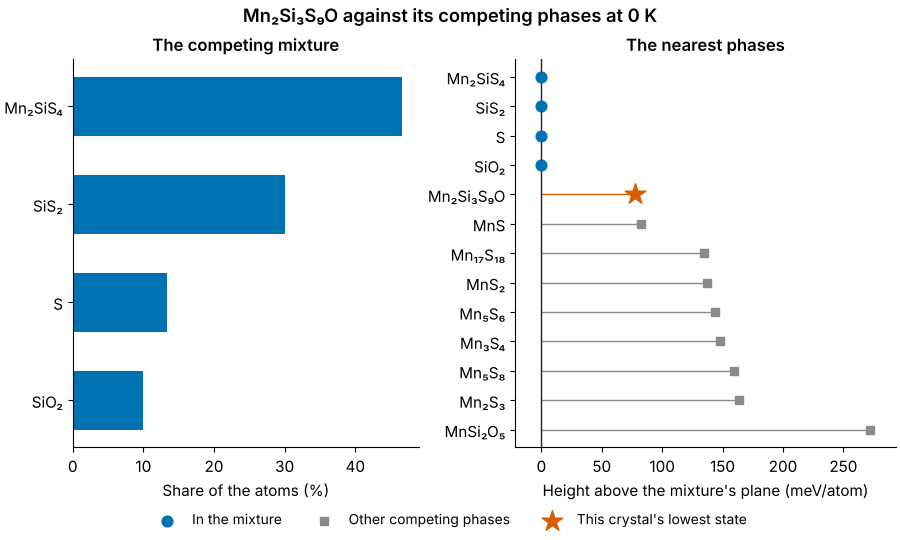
At 0 K the lowest state of Mn2Si3S9O lies 77.8 meV/atom above the lowest mixture of the competing phases that were tried, which by shares of the atoms is 47% Mn2SiS4, 30% SiS2, 13% S and 10% SiO2. On the right, the lowest form of each nearby phase is set against a plane through the mixture's energies.

## The polymorphs against temperature

A polymorph is one ordered structure, or one framework with all its orderings, and states of nearly the same structure count as one. Its free energy is its static energy, with the free energy of its own orderings if it has any, plus harmonic vibrations, which for a framework are interpolated between those of up to three orderings. The symmetry copies of a framework's lowest ordering don't count as entropy in it, though some may remain where its symmetry wasn't found. Polymorphs don't mix: at each temperature the crystal takes the one of lowest free energy. The harmonic estimate flatters floppy frameworks, above all when hot, and knows nothing of melting. Orderings are worked out for only a few frameworks at most, so any other polymorph has no entropy of mixing, and its free energy is an upper bound.

The polymorphs in order of free energy at 300 K, with the space group (at a tolerance of its own, so it can differ from the other tables') and the volume in Å³/atom of the lowest state, and the energy in meV per atom above the products: static, and then the free energy at 100, 300, 600 and 900 K:
F1, P1, 22.83: +77.8; +76.7, +75.1, +74.0, +80.1 (orderings of one framework)
F3, P1, 22.94: +86.3; +84.8, +82.4, +80.2, +85.1 (orderings of one framework)
F2, P1, 22.60: +85.3; +84.1, +82.5, +81.5, +87.6 (orderings of one framework)
F3-2, P1, 23.07: +91.1; +89.5, +87.1, +84.9, +89.9 (vibrations borrowed from the most alike state)
S23, P1, 22.97: +91.5; +90.3, +88.4, +86.9, +92.7
S16, P1, 22.99: +90.6; +89.8, +88.9, +88.9, +96.2
S17, P1, 22.99: +90.8; +90.0, +89.0, +88.9, +96.0
S18, P1, 23.08: +91.0; +90.1, +89.0, +88.7, +95.7
S30, P1, 23.03: +93.1; +92.2, +91.0, +90.7, +97.7
S27, P1, 23.05: +92.5; +91.8, +91.1, +91.4, +99.0
S40, P1, 23.19: +94.5; +93.3, +91.7, +90.5, +96.7
S37, P1, 23.12: +94.0; +93.1, +91.8, +91.2, +97.9
S51, P1, 23.18: +95.6; +94.3, +92.3, +90.7, +96.4
S50, P1, 23.17: +95.5; +94.3, +92.4, +91.0, +96.9
S89, P1, 22.69: +99.7; +97.9, +94.9, +92.0, +96.2
S242, P1, 22.00: +107.7; +106.3, +104.2, +102.5, +108.0
S473, Cm, 20.67: +114.5; +114.7, +116.3, +120.1, +131.1

Would Mn2Si3S9O split into other compounds? At each temperature in K, its lowest polymorph, that polymorph's free energy in meV per atom above the products', so that it splits where this is positive, and the reaction:
0 (static): S1, +77.8; 2 Mn2Si3S9O → 2 Mn2SiS4 + SiO2 + 3 SiS2 + 4 S
100: F1, +76.7; 2 Mn2Si3S9O → 2 Mn2SiS4 + SiO2 + 3 SiS2 + 4 S
200: F1, +75.8; 2 Mn2Si3S9O → 2 Mn2SiS4 + SiO2 + 4 S + 3 SiS2
300: F1, +75.1; 2 Mn2Si3S9O → 2 Mn2SiS4 + SiO2 + 4 S + 3 SiS2
450: F1, +74.0; 2 Mn2Si3S9O → 2 Mn2SiS4 + SiO2 + 3 SiS2 + 4 S
600: F1, +74.0; 4 Mn2Si3S9O → 4 Mn2SiS4 + 2 SiO2 + 6 SiS2 + S8 (gas)
750: F1, +77.1; 4 Mn2Si3S9O → 4 Mn2SiS4 + 2 SiO2 + 6 SiS2 + S8 (gas)
900: F1, +80.1; 4 Mn2Si3S9O → 4 Mn2SiS4 + 2 SiO2 + 6 SiS2 + S8 (gas)

In this potential, at 100, 200, 300 and 450 K Mn2Si3S9O is unstable, and would split into Mn2SiS4, S, SiO2 and SiS2; at 600, 750 and 900 K it is unstable, and would split into Mn2SiS4, SiO2, SiS2 and S8 gas. The products are the lowest mixture of the competing phases at each temperature, as ordered harmonic solids or ideal gases at 1 bar. There are no liquids, so a temperature at which a gas appears is rough. They form no solid solutions, which flatters a hot crystal. Nothing here says how fast it would split. At 300 K, the form of SiS2 that is used had over 1% of imaginary modes in a small supercell, so the products' free energy is rough.

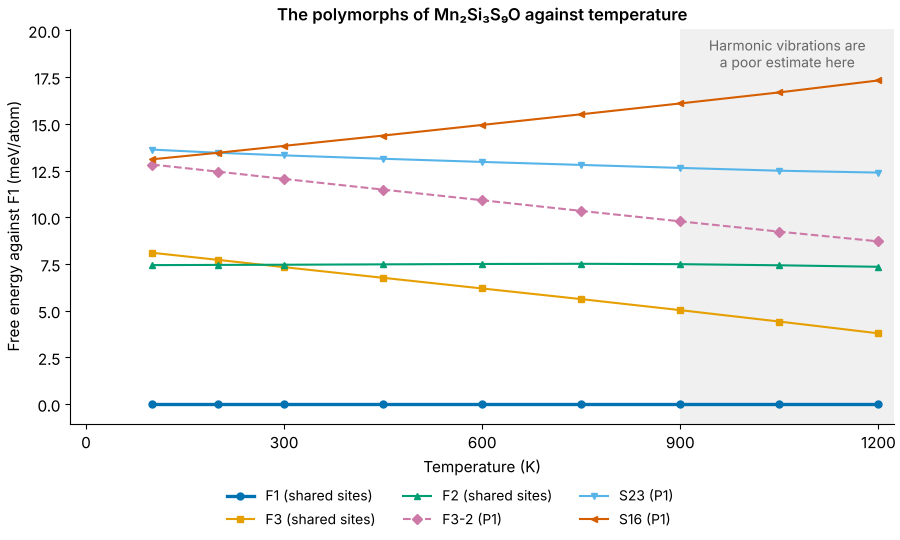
The free energies of the 6 polymorphs that come nearest to the lowest at some temperature up to 900 K, each with harmonic vibrations and any orderings of its own. The lowest is F1 from 100 to 900 K. The next is F3 at 300 K, 7.3 meV/atom higher, and F3 at 900 K, 5.0 meV/atom higher. Dashed lines are rough: F3-2 has a like state's vibrations.

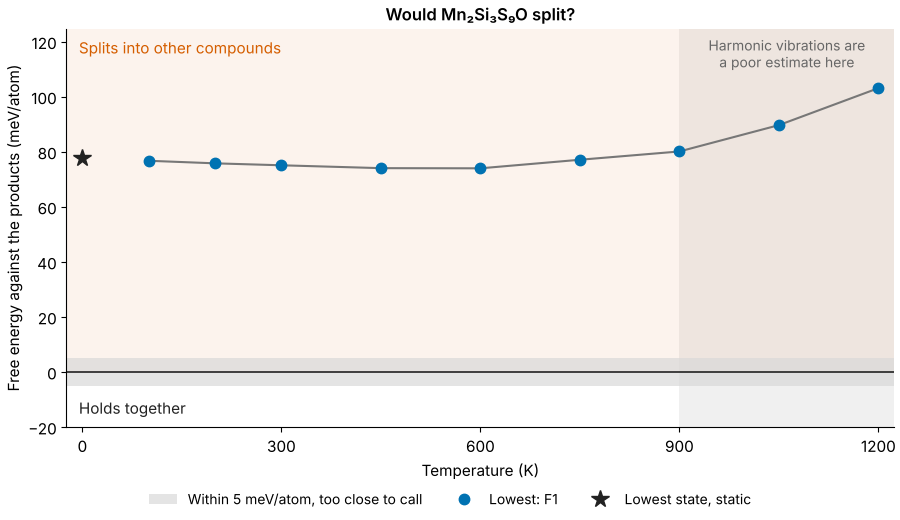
The free energy of the lowest polymorph against the lowest products at each temperature, in the learned potential with harmonic vibrations on both sides. It lies at +75.1 meV/atom at 300 K and +80.1 at 900 K. The products are Mn2SiS4, S, SiO2 and SiS2 at 300 K, and Mn2SiS4, SiO2, SiS2 and S8 gas at 900 K. By 1200 K they are Mn2SiS4, SiO2, SiS2 and S2 gas. They form no solid solutions, and nothing is allowed to melt.
